# The orderings of KRbTlP3O9 on framework F1

The nominal charges in KRbTlP3O9 are K +1, Rb +1, Tl +1, P +5 and O -2. This lists ways in which its elements can be arranged on one framework, each relaxed, atoms and cell together. These energies come from a learned interatomic potential, not from DFT, and are for static structures at zero pressure.

Framework F1 was taken from state S1. In its cell of 60 atoms, K, Rb and Tl share sites, which gives 34650 arrangements. With the shared sites taken as alike it has space group P21/c, and 6 symmetry operations map the cell on itself. 3201 distinct ones were relaxed. A lattice cluster expansion proposed most of them, by importance sampling, but every energy is the potential's own.

The mean cell, in Å and degrees: a 7.576, b 10.473, c 11.927, α 86.0, β 84.5, γ 86.6
Its other atoms, in fractional coordinates:
P 0.284 0.895 0.678
P 0.455 0.222 0.179
P 0.384 0.435 0.322
P 0.211 0.108 0.821
P 0.950 0.228 0.678
P 0.124 0.556 0.178
P 0.051 0.769 0.322
P 0.878 0.441 0.821
P 0.617 0.561 0.678
P 0.790 0.888 0.178
P 0.718 0.102 0.321
P 0.546 0.775 0.821
O 0.481 0.867 0.717
O 0.485 0.362 0.218
O 0.187 0.463 0.283
O 0.183 0.968 0.782
O 0.859 0.106 0.677
O 0.263 0.202 0.179
O 0.808 0.224 0.321
O 0.403 0.129 0.822
O 0.302 0.982 0.575
O 0.576 0.206 0.075
O 0.364 0.348 0.425
O 0.088 0.124 0.924
O 0.146 0.200 0.717
O 0.153 0.696 0.218
O 0.854 0.796 0.282
O 0.848 0.301 0.782
O 0.526 0.440 0.678
O 0.932 0.536 0.177
O 0.475 0.557 0.322
O 0.070 0.461 0.821
O 0.969 0.316 0.575
O 0.248 0.539 0.076
O 0.032 0.681 0.424
O 0.755 0.458 0.924
O 0.814 0.533 0.717
O 0.818 0.029 0.217
O 0.521 0.129 0.282
O 0.516 0.635 0.782
O 0.194 0.773 0.677
O 0.598 0.867 0.177
O 0.141 0.891 0.323
O 0.738 0.795 0.821
O 0.637 0.648 0.575
O 0.913 0.872 0.075
O 0.700 0.016 0.424
O 0.425 0.791 0.924
The shared sites:
1 0.934 0.288 0.092
2 0.529 0.191 0.592
3 0.734 0.043 0.908
4 0.137 0.139 0.409
5 0.601 0.620 0.092
6 0.196 0.524 0.592
7 0.401 0.376 0.907
8 0.805 0.473 0.407
9 0.268 0.953 0.092
10 0.864 0.858 0.591
11 0.068 0.709 0.908
12 0.471 0.806 0.408

Each line gives the elements on the shared sites in that order, the space group before relaxing if it isn't P1, the number of arrangements that symmetry makes the same as this one, the relaxed volume in Å³/atom, and the energy in meV per atom above the lowest state of KRbTlP3O9 that the search found. These are the 100 lowest of the 3201, in no order.

K Tl K Rb K Tl Rb Tl Rb Tl K Rb, ×6, 15.63, +0.4
Tl Tl Tl K Tl K Rb Rb Rb K Rb K, ×6, 15.62, +0.1
K Tl K Rb K Tl K Rb Rb Tl Rb Tl, ×6, 15.62, +0.3
Rb K Rb Tl Rb Rb K K Tl Tl Tl K, ×6, 15.61, +0.4
Rb Tl Tl Tl K K Rb Rb Tl Rb K K, ×6, 15.60, +0.2
K K Tl Rb Rb Tl K K Rb Tl Tl Rb, ×6, 15.62, +0.5
Rb Tl K Tl K Tl K Rb K Rb Rb Tl, ×6, 15.63, +0.4
K Rb Tl Tl Rb Tl K Tl K Rb K Rb, ×6, 15.63, +0.4
K Tl Tl Tl K Rb K Rb Rb Rb K Tl, ×6, 15.61, +0.2
Tl K Rb Rb Tl K Tl K Rb Tl Rb K, ×6, 15.62, +0.3
Rb Rb K K Tl Tl Tl Rb K K Tl Rb, ×6, 15.60, +0.2
K Rb Rb Tl K Tl K Tl Rb Rb K Tl, ×6, 15.63, +0.3
Rb K Tl Tl Rb K Tl K Rb Rb Tl K, ×6, 15.63, +0.2
K Tl Tl Rb K Rb K Rb Rb Tl K Tl, ×6, 15.62, +0.1
K K Tl Tl Rb Rb K K Tl Tl Rb Rb, ×6, 15.60, +0.3
K Rb Rb Rb K Tl K Tl Rb Tl K Tl, ×6, 15.62, +0.2
Rb Tl K Tl K Rb K Rb K Tl Rb Tl, P-1, ×3, 15.62, +0.2
Rb K Tl Tl Rb Rb Rb K Tl K Tl K, ×6, 15.62, +0.4
K Tl Tl Rb K Rb K Rb Tl Rb K Tl, P-1, ×3, 15.61, +0.3
Rb Rb K Tl K Rb Tl Tl K Tl K Rb, ×6, 15.61, +0.5
K Rb Rb Rb K Tl K Tl Tl Rb K Tl, ×6, 15.61, +0.5
Rb K Rb Rb Tl K Rb K Tl K Tl Tl, ×6, 15.62, +0.5
Rb K Tl Tl Rb Rb K K Tl Rb K Tl, ×6, 15.62, +0.5
Rb Rb Rb Tl K Tl K Tl K Rb K Tl, ×6, 15.63, +0.4
K Tl K Tl Rb Tl K Rb K Rb Rb Tl, P-1, ×3, 15.63, +0.3
Rb K Rb Tl Tl K Tl K Tl Rb Rb K, ×6, 15.62, +0.3
Rb K Rb Rb Tl K Tl K Tl Rb Tl K, ×6, 15.62, +0.2
Rb K Tl Tl K K Rb Rb Tl Tl Rb K, ×6, 15.60, +0.4
K Rb Tl Rb K Tl K Tl Rb Tl K Rb, ×6, 15.62, +0.2
Tl Tl K Rb K Tl Rb Tl K Rb K Rb, ×6, 15.61, +0.3
K K Rb Rb Rb Tl K K Tl Tl Rb Tl, ×6, 15.61, +0.4
Tl K Tl Rb Tl K Rb K Rb Rb Tl K, ×6, 15.62, +0.1
K Tl Rb Tl K Tl K Rb Rb Tl K Rb, ×6, 15.62, +0.3
Rb Rb K Tl K Tl Rb Rb K Tl K Tl, P-1, ×3, 15.61, +0.4
Tl Tl Rb K Rb K Rb Rb Tl K Tl K, ×6, 15.62, +0.3
Tl Tl K Tl K Rb Rb Tl K Rb K Rb, ×6, 15.61, +0.3
Tl K Tl Rb Tl K Rb K Tl Rb Rb K, ×6, 15.62, +0.1
Rb K Rb Tl Rb K Rb K Tl Tl Tl K, ×6, 15.61, +0.1
K Rb K Tl Tl Rb K Rb K Tl Rb Tl, ×6, 15.61, +0.4
Tl K Rb K Rb Tl Tl K Tl K Rb Rb, ×6, 15.62, +0.2
Tl Rb K Rb K Rb Tl Tl K Tl K Rb, ×6, 15.61, +0.2
K Rb Rb Tl Tl Tl K Tl K Rb K Rb, ×6, 15.63, +0.3
Rb Rb K Tl K Tl Rb Tl K Tl K Rb, ×6, 15.61, +0.3
K Tl K Tl Tl Tl Rb Rb K Rb K Rb, ×6, 15.62, +0.5
K Tl Tl Rb K Tl K Rb Rb Tl K Rb, ×6, 15.63, +0.3
Tl Rb Tl K Tl K Rb Rb Tl K Rb K, ×6, 15.63, +0.1
Tl K Rb Tl Tl K Rb K Rb Rb Tl K, ×6, 15.62, +0.3
Rb K Tl Tl Rb K Rb K Tl Rb Tl K, ×6, 15.61, 0.0
K Tl K Tl Rb Tl Tl Rb K Rb K Rb, ×6, 15.63, +0.5
K Rb Tl Tl K Rb K Rb Tl Rb K Tl, ×6, 15.61, +0.2
Tl Rb K K Rb Rb Tl Tl K K Tl Rb, ×6, 15.61, +0.5
Rb K Rb K Tl Rb Tl K Tl K Tl Rb, P-1, ×3, 15.62, 0.0
Rb K Tl Tl Rb K Rb K Rb Tl Tl K, ×6, 15.62, +0.2
Rb K Rb K Rb Tl Tl K Tl K Rb Tl, P-1, ×3, 15.62, +0.3
Tl K Tl K Tl Rb Rb K Rb K Tl Rb, P-1, ×3, 15.61, +0.3
Rb Tl Tl Tl K Rb K Rb K Tl K Rb, ×6, 15.61, +0.4
Tl Tl Rb K Rb K Tl Tl Rb K Rb K, P-1, ×3, 15.60, 0.0
Rb Rb K Rb K Tl Tl Tl K Rb K Tl, ×6, 15.62, +0.3
K Rb K Rb Rb Tl K Tl K Tl Rb Tl, P-1, ×3, 15.61, +0.3
K Rb Tl Rb K Rb K Rb Tl Tl K Tl, ×6, 15.61, +0.1
Rb Tl Tl K Rb K Rb Tl Tl K Rb K, ×6, 15.62, +0.4
Rb Rb Tl K Rb K Tl Tl Tl K Rb K, ×6, 15.62, +0.3
K Tl Tl Tl K Tl K Rb Rb Rb K Rb, ×6, 15.62, +0.3
Rb Tl K Tl Rb Rb K Tl K Rb K Tl, ×6, 15.63, +0.5
K Tl Rb Tl K Rb K Tl Rb Rb K Tl, ×6, 15.62, +0.3
Tl K Rb Tl Rb K Tl K Tl Rb Rb K, ×6, 15.62, +0.2
K Tl K Rb Rb Rb K Tl K Tl Tl Rb, ×6, 15.61, +0.5
Rb Tl Rb K Rb K Tl Tl Tl K Rb K, ×6, 15.61, +0.3
K Rb Tl Tl K Rb K Tl Rb Rb K Tl, ×6, 15.63, +0.2
Tl Rb Tl Rb K K Rb Rb Tl Tl K K, ×6, 15.60, +0.3
K Rb K Rb K Rb K Tl Rb Tl Tl Tl, ×6, 15.62, +0.2
Tl Tl Rb K Rb K Tl Rb Rb K Tl K, ×6, 15.61, +0.2
Rb Rb Tl Tl K K Rb Tl Tl Rb K K, ×6, 15.61, +0.4
Tl K Rb K Tl Rb Rb K Tl K Rb Tl, ×6, 15.63, +0.2
Rb K Rb Rb Tl K Rb K Tl Tl Tl K, ×6, 15.62, +0.1
Rb Rb K K Rb Tl Tl Tl K K Tl Rb, ×6, 15.61, +0.3
Tl K Tl Tl Rb K Rb K Tl Rb Rb K, ×6, 15.61, 0.0
Tl Tl Tl Tl K Rb K Rb K Rb K Rb, P-1, ×3, 15.61, +0.3
Rb Rb K Tl K Tl Tl Rb K Rb K Tl, ×6, 15.61, +0.4
Tl Tl Rb Tl K K Rb Tl Rb Rb K K, ×6, 15.61, +0.3
Rb K Rb Rb Rb K Tl K Tl Tl Tl K, ×6, 15.62, +0.2
Tl Rb Rb K Tl K Tl Rb Rb K Tl K, ×6, 15.61, +0.2
Rb Rb Tl K Rb K Tl Rb Tl K Tl K, ×6, 15.62, +0.2
Tl Rb K Rb K Rb Tl Tl K Rb K Tl, ×6, 15.62, +0.3
Tl Tl K Rb K Rb Tl Tl K Rb K Rb, P-1, ×3, 15.60, +0.2
Rb K Rb Tl Rb K Tl K Tl Rb Tl K, ×6, 15.62, +0.1
Rb K Tl Tl Rb Rb K K Tl Rb Tl K, ×6, 15.61, +0.3
Rb Rb K Rb K Rb K Tl K Tl Tl Tl, ×6, 15.63, +0.4
Rb K Rb Tl Tl K Rb K Tl Rb Tl K, ×6, 15.62, +0.2
Rb Tl Tl K Tl K Tl Rb Rb K Rb K, ×6, 15.62, +0.1
K Rb K Tl Rb Tl K Rb K Rb Tl Tl, ×6, 15.62, +0.3
Tl Tl Rb K Rb K Tl Rb Tl K Rb K, ×6, 15.61, +0.1
K Rb K Tl K Rb K Tl Rb Rb Tl Tl, ×6, 15.63, +0.5
Rb K Rb Tl Rb K Tl K Rb Tl Tl K, ×6, 15.62, +0.4
Tl K Rb K Tl Tl Rb K Rb K Rb Tl, ×6, 15.61, +0.3
Rb Rb K Tl K Rb K Tl K Tl Rb Tl, ×6, 15.63, +0.4
K K Rb Tl Rb Tl K K Tl Tl Rb Rb, ×6, 15.61, +0.4
K Tl Tl Rb K Rb K Tl Rb Tl K Rb, ×6, 15.62, +0.4
Tl Tl K Rb K Rb Rb Tl K Rb K Tl, ×6, 15.62, +0.4
K Rb Tl Rb K Rb K Tl Rb Tl K Tl, ×6, 15.62, +0.1

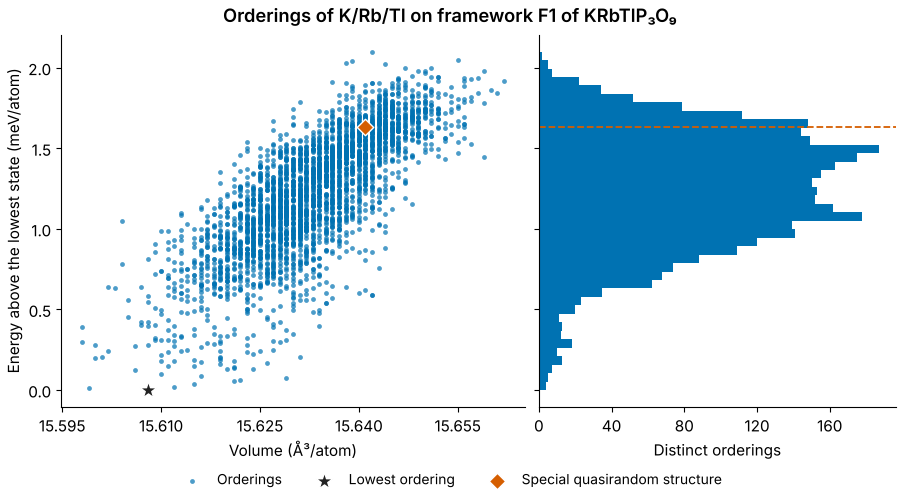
A sample of 3,201 orderings of K/Rb/Tl in the 60-atom cell of framework F1, weighted towards low energies, lies from 0.0 to +2.1 meV/atom once relaxed. The special quasirandom structure lies at +1.6.
